# Inelastic neutron scattering: Ce2CuSi3S9F, polymorph S6

The nominal charges in Ce2CuSi3S9F are Ce +3, Cu +1, Si +4, S -2 and F -1.

The phonons here are calculated in the learned interatomic potential that was used for the structure search.

A neutron that creates a phonon loses that phonon's energy, so the scattering at each momentum transfer Q maps the spectrum. For one mode of angular frequency ω and eigenvector e, the strength is |Σ b·exp(−Q·U·Q/2)·(Q·e)/√m|²·(n + 1)·ħ/(2ω). Σ runs over the primitive cell's N atoms, b is the natural element's coherent scattering length in pymatgen's table, U the atom's mean square displacement, m its mass and n the mode's occupation. The dynamical matrix is taken at Q with the atoms' positions in its phases, so e already holds the phase factor through which the atoms interfere. S(Q, E) is the sum of the strengths in an energy bin, averaged over the directions of Q, and divided by N and by the bin's width. Modes under 0.1 THz are left out.

## Polymorph S6

The phonons are the learned potential's, from a supercell of 2016 atoms. In each of 40 shells of Q, 0.25 1/Å thick, 100 vectors were drawn at random. The table gives S(Q, E) in thousandths of fm² per meV and atom, averaged over ranges of Q in 1/Å. Empty rows are skipped. Below the optical modes the scattering comes from few of the vectors, and is the least sure. Warming fills the low modes, but its thermal factor also weakens every one-phonon line, so the warm spectrum can lie under the cold one at high energies.

| Energy (meV) | 20 K, Q 0 to 2 | 20 K, Q 2 to 4 | 20 K, Q 4 to 6 | 20 K, Q 6 to 8 | 20 K, Q 8 to 10 | 300 K, Q 2 to 10 |
| --- | --- | --- | --- | --- | --- | --- |
| 0.0 to 2.4 | 0.1 | 0.7 | 2.9 | 10.6 | 3.5 | 29.4 |
| 2.4 to 4.7 | 0.3 | 4.0 | 10.0 | 16.7 | 28.5 | 57.0 |
| 4.7 to 7.1 | 1.9 | 19.6 | 49.7 | 91.7 | 135.1 | 168.1 |
| 7.1 to 9.5 | 2.9 | 28.2 | 71.4 | 126.5 | 195.0 | 196.9 |
| 9.5 to 11.9 | 2.4 | 23.9 | 57.8 | 107.5 | 164.0 | 144.5 |
| 11.9 to 14.2 | 1.9 | 16.2 | 41.4 | 75.1 | 112.6 | 88.0 |
| 14.2 to 16.6 | 1.9 | 14.4 | 33.9 | 63.9 | 94.5 | 67.3 |
| 16.6 to 19.0 | 1.1 | 8.1 | 19.9 | 35.9 | 52.8 | 34.7 |
| 19.0 to 21.4 | 0.8 | 6.0 | 14.7 | 28.0 | 43.6 | 26.9 |
| 21.4 to 23.7 | 1.1 | 7.2 | 18.6 | 34.0 | 49.0 | 27.7 |
| 23.7 to 26.1 | 0.8 | 5.6 | 13.8 | 25.7 | 36.4 | 20.2 |
| 26.1 to 28.5 | 0.7 | 5.4 | 13.7 | 25.1 | 38.2 | 20.2 |
| 28.5 to 30.9 | 0.9 | 6.9 | 19.3 | 32.9 | 51.9 | 25.2 |
| 30.9 to 33.2 | 0.7 | 5.6 | 13.7 | 25.0 | 36.8 | 17.2 |
| 33.2 to 35.6 | 0.5 | 3.5 | 8.1 | 16.0 | 21.2 | 10.2 |
| 35.6 to 38.0 | 0.7 | 5.8 | 14.0 | 25.8 | 37.4 | 16.4 |
| 38.0 to 40.3 | 0.0 | 0.2 | 0.6 | 0.9 | 1.4 | 0.6 |
| 40.3 to 42.7 | 0.3 | 1.2 | 3.5 | 5.9 | 9.4 | 4.2 |
| 42.7 to 45.1 | 0.0 | 0.0 | 0.1 | 0.1 | 0.3 | 0.1 |
| 47.5 to 49.8 | 0.1 | 0.6 | 1.8 | 3.1 | 5.3 | 2.1 |
| 49.8 to 52.2 | 0.3 | 1.5 | 3.6 | 6.5 | 9.8 | 4.3 |
| 52.2 to 54.6 | 0.1 | 0.4 | 0.9 | 1.8 | 2.6 | 1.1 |
| 54.6 to 57.0 | 0.2 | 0.7 | 2.0 | 3.4 | 5.3 | 2.1 |
| 59.3 to 61.7 | 0.2 | 0.8 | 2.6 | 4.2 | 5.9 | 2.6 |
| 61.7 to 64.1 | 0.3 | 1.3 | 4.3 | 7.1 | 10.2 | 4.5 |
| 64.1 to 66.5 | 0.3 | 1.7 | 5.4 | 8.6 | 13.5 | 5.8 |
| 66.5 to 68.8 | 0.3 | 1.5 | 4.7 | 8.0 | 11.7 | 5.1 |
| 68.8 to 71.2 | 0.0 | 0.0 | 0.1 | 0.1 | 0.2 | 0.1 |
| 71.2 to 73.6 | 0.2 | 1.0 | 3.2 | 5.0 | 7.7 | 3.3 |
| 73.6 to 76.0 | 0.1 | 0.5 | 1.4 | 2.4 | 3.4 | 1.4 |
| 76.0 to 78.3 | 0.1 | 0.7 | 2.1 | 3.6 | 5.7 | 2.2 |
| 78.3 to 80.7 | 0.2 | 0.8 | 2.7 | 3.9 | 7.3 | 2.7 |
| 87.8 to 90.2 | 0.2 | 1.8 | 3.1 | 7.1 | 9.7 | 3.4 |
| 90.2 to 92.6 | 0.1 | 0.9 | 1.8 | 3.9 | 4.6 | 1.8 |

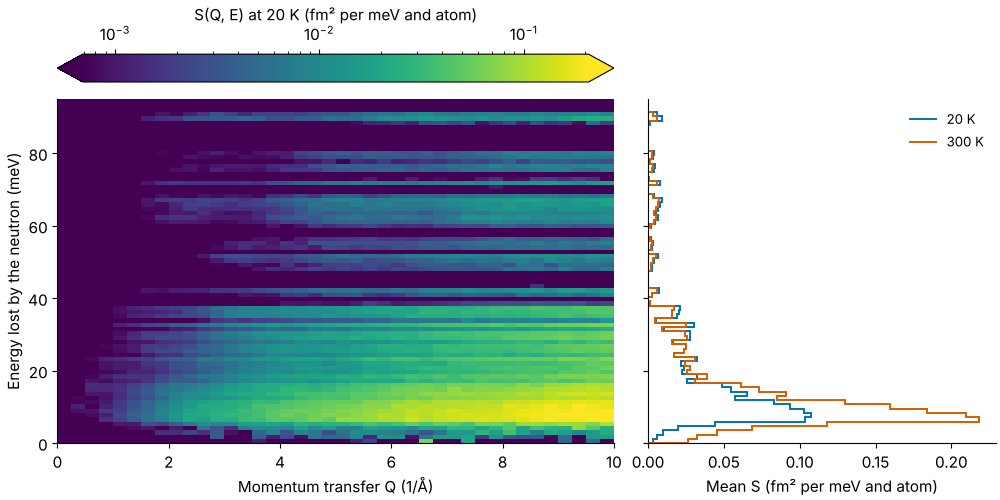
The coherent one-phonon scattering by a powder of S6 at 20 K (left, on a logarithmic scale), and its mean over Q from 2 to 10 1/Å at two temperatures (right). The speckle comes from sampling 100 vectors in each shell of Q.

These are the peaks of the mean spectrum at 20 K. A peak is a bin, 1.19 meV wide, that stands over three combined standard errors above the dip between it and any higher one. The search starts after the first bin that lies wholly above 0.1 THz, and at most the ten highest are listed.

| Energy (meV) | THz | S (fm² per meV and atom) | Standard error of S over ten batches of directions |
| --- | --- | --- | --- |
| 7.7 | 1.87 | 0.1077 | ±0.0012 |
| 13.6 | 3.30 | 0.0652 | ±0.0007 |
| 18.4 | 4.45 | 0.0324 | ±0.0004 |
| 20.8 | 5.02 | 0.0240 | ±0.0004 |
| 23.1 | 5.60 | 0.0324 | ±0.0003 |
| 26.7 | 6.46 | 0.0248 | ±0.0004 |
| 29.1 | 7.03 | 0.0279 | ±0.0004 |
| 32.6 | 7.89 | 0.0301 | ±0.0005 |
| 37.4 | 9.04 | 0.0211 | ±0.0004 |
| 89.6 | 21.67 | 0.0095 | ±0.0004 |

## Limits

As a test, six supercells were drawn from the harmonic phonons' own distribution of displacements, with zero-point motion. This is the rms force that the harmonic constants miss in them, as a share of the whole, at the first of 100, 300 and 600 K where it passes 40%. The test's supercell is smaller than the phonons', and has harmonic constants of its own. A large share need not shift an element's mean frequency much.

| T (K) | All atoms of S6 | F | Si | S | Cu | Ce |
| --- | --- | --- | --- | --- | --- | --- |
| 300 | 23% | 29% | 21% | 23% | 43% | 24% |

The bars cover the sampling alone. Incoherent scattering, absorption, scattering by several phonons and the modes' widths are left out, as is which Q and E an instrument can reach. For Cu in S6 43% of the rms force isn't harmonic at 300 K, so that element's motion is rough from there. No separate long-range electric term is added to the phonons, so the splitting of longitudinal from transverse optical modes is missing at Γ and rough near it. The potential has no spins, and magnetic scattering is left out.
